# Compression and biaxial strain: Ba2Ge3Br16, polymorph S1

The nominal charges in Ba2Ge3Br16 are Ba +2, Ge +4 and Br -1.

## Compression and biaxial strain of Ba2Ge3Br16, polymorph S1

The elastic constants hold for small strains. These calculations go further, to see how the crystal stiffens under pressure, which of its bonds give way, and what it would cost to hold it to a substrate. They also follow its gap.

### The set-up

The settings and the unstrained structure are those of the elastic constants: VASP with plane waves up to 600 eV and r²SCAN+rVV10, in a cell of 42 atoms with a 2×2×1 k-mesh. There is no spin polarisation or spin–orbit coupling. Normal stresses first have the finite basis's offset taken off, which the strained cells put at 0.037 GPa, with tension positive, times the unstrained volume over the cell's own. The unstrained cell keeps a stress of 0.013 -0.005 -0.001 -0.004 0.010 0.000 GPa, with tension positive and in the order xx, yy, zz, yz, xz, xy. All pressures, stresses and energies here are counted from the unstrained cell's. A gap is the least over the k-mesh and the two k-points at which an earlier k-mesh had its band edges, so an edge that moved elsewhere, or to another k-point that was equivalent before the strain, would be missed. The k-points are in the calculated cell's reciprocal vectors. A relaxation starts from a guess in the open learned potential PET-OMat, as far as that stays near the start, and DFT takes it to forces under 10 meV/Å, or 20 after eight points. One that doesn't get there may end by repeating its best geometry. For each point the listings have VASP's last cycle, its energy in eV and its stress, and then the largest force. The stress is in kbar, in the order xx, yy, zz, xy, yz, zx, and is positive in compression, so a tenth of the mean of the first three is a pressure in GPa. The unstrained cell's last point was:

```
DAV:  14    -0.657287626538E+03    0.62573E-09   -0.12974E-09   848   0.270E-04
   1 F= -.65728763E+03 E0= -.65728763E+03  d E =-.801139E-24
  in kB      -0.50572    -0.32661    -0.36624     0.00166     0.04098    -0.09752
```

The levels, in eV, are:

```
on the mesh  k = 0.0000 0.0000 0.0000  highest filled -0.7181  lowest empty 1.9097
at an edge   k = 0.0000 0.0000 0.0000  highest filled -0.7182  lowest empty 1.9097
```

The gap is 1.9097 − (-0.7181) = 2.6278 eV.

### Under pressure

At each pressure the cell and the atoms relax to the least enthalpy, E + PV. The cell keeps its atoms and whatever symmetry it has, so a transition that needs a larger or less symmetric one would not show. Space groups are those found within 0.01 Å.

At a target of 0.30 GPa the points were:

```
point 1
DAV:  12    -0.657262871868E+03    0.44971E-06   -0.17465E-06  1280   0.717E-03
   1 F= -.65726287E+03 E0= -.65726287E+03  d E =-.122668E-24
  in kB       1.99347     2.13317     2.19676     0.02118     0.04818    -0.05866
  largest force 27.6 meV/Å
point 2
DAV:   9    -0.657254872634E+03   -0.12542E-05   -0.25703E-06  1240   0.103E-02
   1 F= -.65725487E+03 E0= -.65725487E+03  d E =-.702878E-20
  in kB       2.43623     2.62362     2.59118     0.00789     0.03627    -0.13200
  largest force 27.2 meV/Å
point 3
DAV:   9    -0.657249533895E+03   -0.16408E-05   -0.23681E-06  1136   0.110E-02
   1 F= -.65724953E+03 E0= -.65724953E+03  d E =-.498479E-14
  in kB       2.67120     2.84293     2.75721    -0.00120     0.03002    -0.11250
  largest force 19.9 meV/Å
point 4
DAV:  10    -0.657254201618E+03   -0.16361E-06   -0.72484E-07   992   0.726E-03
   1 F= -.65725420E+03 E0= -.65725420E+03  d E =-.808625E-11
  in kB       2.47851     2.65500     2.61742     0.00530     0.04081    -0.10783
  largest force 6.7 meV/Å
```

The last point's cell, positions and forces are:

```
  volume of cell :     1458.32
      direct lattice vectors                 reciprocal lattice vectors
    -8.194728320 -0.003669718 -0.013517498    -0.121997874  0.000029807 -0.019284338
    -0.003068177 -8.226106015  0.006695506     0.000073359 -0.121573562 -0.011468102
    -3.419484221 -2.042378169 21.629414295    -0.000076266  0.000037652  0.046224835

 POSITION                                       TOTAL-FORCE (eV/Angst)
 -----------------------------------------------------------------------------------
     -2.74224     -7.00092     16.43501         0.000921      0.000333      0.001092
     -1.32128     -2.90627      4.95477        -0.002255     -0.003155     -0.005485
    -10.91826     -2.87762     21.48356         0.000564      0.000439      0.001178
     -6.84013     -2.86363     16.42650         0.000130     -0.000297      0.000584
     -5.42393     -7.00672      4.95425        -0.000383      0.001086     -0.005043
     -6.82159     -6.99791     21.49375         0.000743      0.000529      0.000984
     -2.72375     -3.70007     12.72664        -0.000269     -0.000720     -0.000737
     -8.14310     -4.58982      9.68494        -0.000083      0.000125      0.000588
     -4.04820     -5.23906      9.69861         0.000167     -0.000481      0.000734
     -6.82444     -6.11884     12.72424        -0.000107      0.000350     -0.000292
     -8.64685     -2.95190     15.04539        -0.000644     -0.000077     -0.000749
     -4.94319     -2.84077     15.11759         0.000177     -0.000030     -0.000704
    -10.86535     -5.14857     17.75336         0.001029      0.000916      0.002022
    -10.96820     -8.88017     17.72553         0.000569     -0.000097      0.001961
     -3.62171     -7.04654      6.34543         0.000192      0.001335     -0.001816
     -7.32206     -7.02793      6.26185         0.000043     -0.000093     -0.000504
     -1.24093     -4.80695      3.68427        -0.000609     -0.002748     -0.002511
     -1.45290     -1.01377      3.67523        -0.001125     -0.000681     -0.001487
     -8.68693     -7.02664     20.17824         0.000618      0.000240      0.002022
     -4.95745     -6.94827     20.17682         0.000680      0.000186      0.001316
     -7.56766     -7.15975      1.12805        -0.000087      0.001466      0.000940
     -7.43565     -2.72904      1.13270         0.001156      0.000233      0.001408
     -9.53528     -7.81905      8.66411         0.000211     -0.000341      0.000889
     -5.42834     -2.00964      8.65552         0.000073      0.000314      0.001031
     -8.20596     -1.12586     11.68967        -0.000191     -0.000392      0.000282
     -4.11211     -8.69972     11.70042        -0.000106      0.000007      0.000309
     -4.54875     -6.89844     15.05409         0.000791      0.000278      0.000710
     -9.04081     -7.03141     15.11150         0.001320     -0.000039      0.000269
     -6.86171     -9.21507     17.73942        -0.000251      0.000883      0.000571
     -6.77928     -4.72124     17.75668         0.000219      0.000226      0.000863
     -7.70782     -2.77898      6.31854        -0.001661     -0.001413     -0.001235
     -3.20806     -2.97893      6.27677        -0.001587     -0.001149     -0.000974
     -5.41405     -0.67331      3.66291        -0.000257      0.000388     -0.002235
     -5.45973     -5.09999      3.69109        -0.001401      0.002146     -0.002345
     -4.58557     -2.92760     20.17800         0.000051     -0.000054      0.001488
     -9.05161     -2.83539     20.17006         0.000457      0.000305      0.001407
     -3.45510     -3.06633      1.15001         0.000876      0.001668      0.001278
     -3.34375     -6.85920      1.12779         0.001175      0.000278      0.001749
     -9.97072     -6.53085     11.72820         0.000062     -0.000981      0.000215
     -2.28374     -2.41649      9.65880        -0.000709     -0.000607     -0.000044
     -5.87208     -3.29601     11.72761        -0.000060     -0.000312     -0.000247
     -6.38265     -7.41194      9.65678        -0.000439     -0.000063      0.000518
 -----------------------------------------------------------------------------------
    total drift:                               -0.015038     -0.029902     -0.068994
```

The levels, in eV, are:

```
on the mesh  k = 0.0000 0.0000 0.0000  highest filled -0.5295  lowest empty 2.0625
at an edge   k = 0.0000 0.0000 0.0000  highest filled -0.5296  lowest empty 2.0626
```

The gap is 2.0625 − (-0.5295) = 2.5920 eV.

At a target of 1.00 GPa the points were:

```
point 1
DAV:  12    -0.657045441517E+03    0.61578E-06   -0.89940E-07  1256   0.581E-03
   1 F= -.65704544E+03 E0= -.65704544E+03  d E =-.115810E-18
  in kB       8.11419     8.02182     8.32113    -0.00032     0.04004    -0.02117
  largest force 36.0 meV/Å
point 2
DAV:  12    -0.656985513833E+03   -0.29546E-06   -0.22318E-06  1144   0.913E-03
   1 F= -.65698551E+03 E0= -.65698551E+03  d E =-.683231E-16
  in kB       9.44995     9.58486     9.57301    -0.00716     0.03937    -0.20187
  largest force 23.4 meV/Å
point 3
DAV:   8    -0.656978568529E+03   -0.19713E-05   -0.30446E-06  1248   0.109E-02
   1 F= -.65697857E+03 E0= -.65697857E+03  d E =-.626767E-13
  in kB       9.54844     9.73926     9.68568     0.00483     0.03016    -0.09024
  largest force 19.5 meV/Å
point 4
DAV:   6    -0.656982144667E+03    0.28069E-06   -0.16059E-05  2264   0.190E-02
   1 F= -.65698214E+03 E0= -.65698214E+03  d E =-.105271E-11
  in kB       9.46630     9.65026     9.62026     0.00112     0.02816    -0.08978
  largest force 4.7 meV/Å
```

The last point's cell, positions and forces are:

```
  volume of cell :     1388.72
      direct lattice vectors                 reciprocal lattice vectors
    -8.100407895 -0.006892934 -0.031455168    -0.123375330  0.000086323 -0.019395873
    -0.006316541 -8.086569735  0.004188895     0.000150535 -0.123667989 -0.011666052
    -3.332446645 -2.002841696 21.188466804    -0.000183186  0.000024577  0.047168999

 POSITION                                       TOTAL-FORCE (eV/Angst)
 -----------------------------------------------------------------------------------
     -2.62780     -6.89560     16.14694        -0.000951     -0.001216      0.002051
     -1.34498     -2.87483      4.78526         0.003558     -0.002851      0.000997
    -10.74598     -2.82620     21.06285         0.001526      0.000771      0.000428
     -6.67639     -2.79925     16.13280        -0.000886     -0.001454      0.001212
     -5.40080     -6.87127      4.77393         0.001465      0.001638      0.001749
     -6.69994     -6.87511     21.07665         0.002068     -0.000304      0.000666
     -2.61975     -3.59464     12.49223        -0.000498      0.000386     -0.000665
     -8.01196     -4.51169      9.47318        -0.000166      0.000204      0.000085
     -3.96489     -5.14759      9.49580        -0.000348     -0.000043     -0.000011
     -6.67612     -6.05341     12.48168        -0.000747      0.000122     -0.000495
     -8.46185     -2.88219     14.72405        -0.000528     -0.002723      0.000243
     -4.76610     -2.77925     14.85172        -0.000074     -0.001628     -0.000726
    -10.68362     -5.02933     17.42154         0.000030     -0.000189     -0.000166
    -10.77696     -8.77558     17.41679        -0.000962     -0.000762     -0.000170
     -3.61486     -6.90737      6.18511        -0.000823      0.001187      0.000915
     -7.30960     -6.89789      6.05669        -0.000050     -0.000310     -0.001326
     -1.24954     -4.78490      3.53084        -0.001204      0.000605     -0.001110
     -1.45530     -0.95629      3.54203        -0.000063      0.001069     -0.000652
     -8.56833     -6.89862     19.77005        -0.000114     -0.001245     -0.000890
     -4.82401     -6.82833     19.78053        -0.000310      0.000136      0.000825
     -7.49612     -6.99219      1.11864         0.001852     -0.000155      0.000325
     -7.35194     -2.73240      1.12856         0.000762      0.000048     -0.000802
     -1.35184     -7.63890      8.44871        -0.000090     -0.000045      0.000772
     -5.39043     -2.01355      8.41688        -0.000273      0.000193      0.000431
     -8.09979     -1.10663     11.41137        -0.000340      0.000303     -0.000098
     -4.05625     -8.55078     11.42896        -0.000215      0.000451     -0.000358
     -4.41341     -6.79584     14.73921        -0.000090      0.000114     -0.000333
     -8.81783     -6.92516     14.83466        -0.000327     -0.001203     -0.000700
     -6.71518     -9.01152     17.43793        -0.000793      0.000195      0.000877
     -6.64739     -4.67252     17.43780         0.000289     -0.000746     -0.000585
     -7.65550     -2.75309      6.15419         0.000196      0.000809      0.000589
     -3.24449     -2.94438      6.08005        -0.000521      0.001541     -0.001304
     -5.36123     -0.70180      3.52175         0.000611     -0.000343     -0.000342
     -5.43163     -4.95529      3.52510        -0.001180      0.000292     -0.000327
     -4.50847     -2.87693     19.78096        -0.000565      0.000879     -0.000439
     -8.86783     -2.78681     19.77003        -0.000754      0.000171     -0.000090
     -3.42280     -2.96381      1.14355         0.000432      0.000522     -0.000361
     -3.31414     -6.79096      1.12742         0.001614      0.001216      0.000280
     -9.82613     -6.42494     11.52001        -0.000193      0.000587      0.000293
     -2.24075     -2.37646      9.38540        -0.000381      0.000736     -0.000835
     -5.77206     -3.23558     11.52934        -0.000455      0.000598      0.000317
     -6.29358     -7.28067      9.37502        -0.000501      0.000443     -0.000269
 -----------------------------------------------------------------------------------
    total drift:                               -0.011075     -0.039590      0.001360
```

The levels, in eV, are:

```
on the mesh  k = 0.0000 0.0000 0.0000  highest filled -0.1293  lowest empty 2.3625
at an edge   k = 0.0000 0.0000 0.0000  highest filled -0.1293  lowest empty 2.3626
```

The gap is 2.3625 − (-0.1293) = 2.4918 eV.

At a target of 2.00 GPa the points were:

```
point 1
DAV:  12    -0.656487775378E+03    0.13682E-06   -0.85754E-07  1232   0.520E-03
   1 F= -.65648778E+03 E0= -.65648778E+03  d E =-.406845E-18
  in kB      17.34180    16.95358    17.73773    -0.05160     0.03517     0.02718
  largest force 38.1 meV/Å
point 2
DAV:  11    -0.656352777048E+03    0.16654E-05   -0.49974E-06  1392   0.123E-02
   1 F= -.65635278E+03 E0= -.65635278E+03  d E =-.965374E-20
  in kB      19.38481    19.71800    19.60884    -0.01601     0.01489    -0.24276
  largest force 17.3 meV/Å
point 3
DAV:   7    -0.656352794372E+03   -0.78669E-06   -0.17183E-05  2336   0.172E-02
   1 F= -.65635279E+03 E0= -.65635279E+03  d E =-.125322E-18
  in kB      19.46091    19.66819    19.57242     0.00478     0.02935    -0.11560
  largest force 12.0 meV/Å
point 4
DAV:   7    -0.656356636277E+03    0.11901E-05   -0.27416E-06  1240   0.108E-02
   1 F= -.65635664E+03 E0= -.65635664E+03  d E =-.487760E-18
  in kB      19.44438    19.63598    19.59397     0.01007     0.03376    -0.06746
  largest force 9.8 meV/Å
```

The last point's cell, positions and forces are:

```
  volume of cell :     1320.76
      direct lattice vectors                 reciprocal lattice vectors
    -7.981083201 -0.007749430 -0.056908772    -0.125158389  0.000100474 -0.019351370
    -0.007231968 -7.954894787  0.005471579     0.000206995 -0.125717146 -0.011910481
    -3.214734292 -1.974149105 20.781609479    -0.000342791  0.000033375  0.048069612

 POSITION                                       TOTAL-FORCE (eV/Angst)
 -----------------------------------------------------------------------------------
     -2.49292     -6.79466     15.87752        -0.000507     -0.001332      0.002120
     -1.35281     -2.83209      4.64363         0.003093      0.000482     -0.007371
    -10.52132     -2.78830     20.65133         0.000524      0.004382     -0.000192
     -6.48092     -2.75442     15.84668        -0.000447     -0.004118      0.004778
     -5.34873     -6.75594      4.61667         0.000242      0.008298     -0.005117
     -6.53478     -6.75663     20.67893         0.000255      0.000297      0.000181
     -2.49157     -3.49080     12.26875        -0.000887     -0.000812     -0.001290
     -7.85060     -4.44616      9.29280        -0.000105     -0.000511      0.000258
     -3.86342     -5.06146      9.32619         0.000171     -0.000631      0.000299
     -6.48975     -6.00458     12.24938        -0.000875     -0.000584     -0.001805
     -8.24116     -2.83338     14.40743        -0.002759     -0.000818     -0.000239
     -4.55588     -2.73348     14.59993        -0.000698      0.000360     -0.000281
    -10.45361     -4.91106     17.09500         0.002366      0.000809      0.000902
    -10.54257     -8.67624     17.11380         0.001016     -0.000537      0.001322
     -3.58605     -6.79191      6.05605        -0.000559      0.001304      0.001001
     -7.26744     -6.77805      5.87300         0.000572     -0.002409     -0.000137
     -1.24760     -4.75132      3.40647        -0.003712     -0.001641     -0.000331
     -1.43578     -0.88970      3.43706         0.001212     -0.000377     -0.001599
     -8.40627     -6.78120     19.38302        -0.000969      0.000046     -0.000854
     -4.64685     -6.71659     19.40672        -0.001264     -0.000940      0.000647
     -7.38438     -6.83816      1.09090        -0.000580     -0.001517      0.001203
     -7.25840     -2.73466      1.10240         0.001355     -0.000960     -0.000659
     -1.35323     -7.46934      8.25732         0.001180     -0.000597      0.002349
     -5.33255     -2.03052      8.21190         0.001548     -0.000251      0.001708
     -7.95527     -1.08709     11.14024         0.000195     -0.000441      0.000079
     -3.97209     -8.41920     11.17233         0.000172     -0.000257      0.000241
     -4.25421     -6.70180     14.44000        -0.001924      0.000540     -0.000697
     -8.55054     -6.83062     14.57136        -0.000118     -0.000836      0.000419
     -6.53845     -8.83395     17.14478         0.001456      0.000922      0.001941
     -6.47973     -4.64458     17.12238         0.001834     -0.001110      0.001144
     -7.56897     -2.72144      6.01838         0.001317     -0.003194     -0.001347
     -3.26609     -2.90170      5.90633         0.001075      0.001412      0.000149
     -5.29138     -0.73818      3.39719         0.001015      0.000374     -0.000035
     -5.36478     -4.82812      3.38847        -0.003878      0.001987     -0.000936
     -4.40599     -2.83035     19.40467        -0.001603     -0.000845     -0.000191
     -8.63173     -2.75767     19.38143        -0.001793      0.001318      0.000312
     -3.37606     -2.86101      1.12882         0.000793      0.000611     -0.000190
     -3.27327     -6.71692      1.10988        -0.000550      0.001431      0.000661
     -9.64725     -6.32756     11.33825         0.000656      0.000803      0.000431
     -2.17425     -2.34384      9.12754         0.000453      0.000636      0.000172
     -5.65178     -3.18216     11.36006         0.000193     -0.000725      0.000166
     -6.16780     -7.16116      9.10820         0.000533     -0.000569      0.000790
 -----------------------------------------------------------------------------------
    total drift:                               -0.023423      0.012001     -0.015714
```

The levels, in eV, are:

```
on the mesh  k = 0.0000 0.0000 0.0000  highest filled 0.3247  lowest empty 2.6984
at an edge   k = 0.0000 0.0000 0.0000  highest filled 0.3244  lowest empty 2.6988
```

The gap is 2.6984 − 0.3247 = 2.3737 eV.

Together, the points are:

| pressure (GPa) | volume (Å³/atom) | energy (meV/atom) | a, b, c (Å) | space group | gap (eV) | Ba–Br (Å) | Ge–Br (Å) |
| --- | --- | --- | --- | --- | --- | --- | --- |
| 0.000 | 35.634 | 0.00 | 8.2390, 8.3051, 22.2401 | P1 | 2.628 | 3.3355 | 2.2879 |
| 0.299 | 34.722 | 0.80 | 8.1947, 8.2261, 21.9931 | P1 | 2.592 | 3.3197 | 2.2871 |
| 1.001 | 33.065 | 7.27 | 8.1005, 8.0866, 21.5422 | P1 | 2.492 | 3.2916 | 2.2853 |
| 2.001 | 31.447 | 22.17 | 7.9813, 7.9549, 21.1212 | P1 | 2.374 | 3.2608 | 2.2825 |

By 2.00 GPa the crystal's lengths have changed by -4.08% on average, and its mean bond lengths by -2.24% for Ba–Br and -0.24% for Ge–Br. The columns of bonds follow the same pairs of atoms at every pressure, those that at rest are within 1.2 times an atom's nearest distance and under 1 Å longer than the sum of the covalent radii, or else under 1.1 times that sum, counting only a cation's distances to anions. No kind of bond shortens nearly as much as the cell, so the volume is lost largely by bending or from the spaces between the polyhedra.

The Birch–Murnaghan equation of third order is P = (3K/2)(x⁷ − x⁵)[1 + (3/4)(K′ − 4)(x² − 1)], with x = (V₀/V)^(1/3). With V₀ held at 35.634 Å³/atom, a fit to 4 points gives K = 10.3 ± 0.2 GPa and K′ = 7.24 ± 0.38, where the error bars are the standard errors of the fit. It returns the pressures 0.000 0.293 1.005 2.000 GPa, and misses none by more than 0.007. A single crystal under pressure has the same stress everywhere, so K should equal Reuss's bound from the elastic tensor, which is 10.0 GPa.

The parabola through the three points nearest to zero pressure gives the gap a slope of -112.7 ± 31.4 meV/GPa. Against the logarithm of the volume the slope, which is the gap's deformation potential, is +1.15 ± 0.30 eV. The error bar is the largest change as further points join the fit.

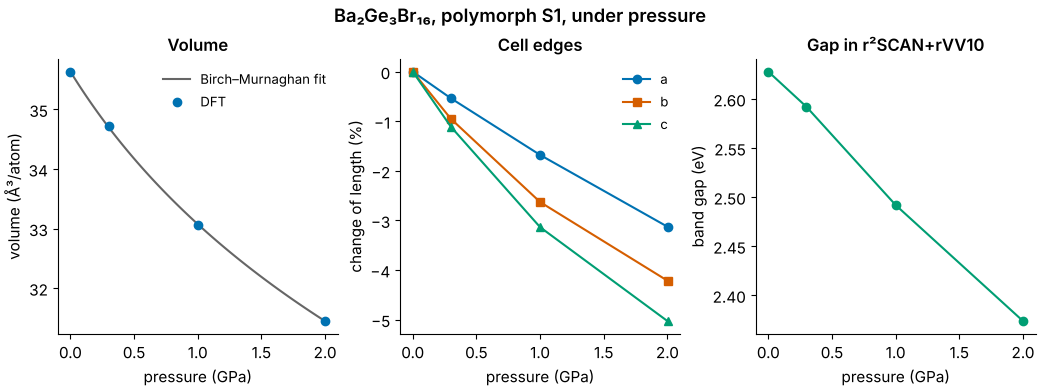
The volume of polymorph S1 against pressure (left), and the change in its cell's edges (middle) and its gap in DFT (right). That is the conventional P1 cell of these runs, whose a, b and c at rest are 8.24, 8.31 and 22.24 Å. At 2.00 GPa the volume is 11.8% smaller than at rest.

### As a strained film

The (0 0 1) planes are the lattice's most widely spaced, with the normal (0.00, 0.00, 1.00), and are the one orientation tried for a film. That plane is stretched or squeezed equally in all directions, as a substrate would hold it, with a positive misfit for a stretch, while the atoms, the thickness and the tilt of the cell's third axis relax. The cell is bulk crystal, with no surface or interface.

At a misfit of -2.0% the points were:

```
point 1
DAV:  12    -0.657193836521E+03    0.35403E-06   -0.18210E-06  1288   0.730E-03
   1 F= -.65719384E+03 E0= -.65719384E+03  d E =-.199785E-15
  in kB       3.59010     4.18799    -1.05794    -0.00706     0.05705    -0.12163
  largest force 27.3 meV/Å
point 2
DAV:  10    -0.657202331740E+03    0.10974E-05   -0.66549E-06  1584   0.890E-03
   1 F= -.65720233E+03 E0= -.65720233E+03  d E =-.659280E-21
  in kB       3.81784     4.28436    -0.58668    -0.00242     0.04106    -0.07454
  largest force 24.8 meV/Å
point 3
DAV:   7    -0.657203345800E+03   -0.18248E-05   -0.13562E-05  2160   0.138E-02
   1 F= -.65720335E+03 E0= -.65720335E+03  d E =-.101407E-20
  in kB       4.12292     4.52847    -0.31127    -0.00840     0.04117    -0.11382
  largest force 12.7 meV/Å
point 4
DAV:   7    -0.657203537689E+03    0.13290E-05   -0.25702E-06  1256   0.117E-02
   1 F= -.65720354E+03 E0= -.65720354E+03  d E =-.431589E-20
  in kB       4.12551     4.51567    -0.37092    -0.00256     0.03080    -0.09515
  largest force 8.4 meV/Å
```

The last point's cell, positions and forces are:

```
  volume of cell :     1462.49
      direct lattice vectors                 reciprocal lattice vectors
    -8.074189451 -0.000134388 -0.023892529    -0.123796447 -0.000025646 -0.018584371
     0.000496122 -8.138975089  0.007926590     0.000035078 -0.122876462 -0.011162972
    -3.339294146 -2.022019660 22.246897900    -0.000132966  0.000043753  0.044934105

 POSITION                                       TOTAL-FORCE (eV/Angst)
 -----------------------------------------------------------------------------------
     -2.67205     -6.94531     16.87455        -0.005500      0.001468     -0.001666
     -1.30099     -2.87344      5.14049        -0.002383      0.000403     -0.002537
    -10.72458     -2.85188     22.06814         0.000554     -0.000318     -0.000987
     -6.71070     -2.81739     16.85731         0.000092     -0.001538      0.002356
     -5.33964     -6.91383      5.13297         0.001153      0.002976      0.001136
     -6.69092     -6.93090     22.08577         0.007639     -0.001405     -0.003329
     -2.64940     -3.64048     13.07394        -0.000117      0.000186     -0.000373
     -7.98872     -4.53704      9.99524         0.000238     -0.000413      0.000851
     -3.95338     -5.18736     10.01009         0.000153      0.000240      0.000660
     -6.68780     -6.07628     13.06847         0.000693     -0.000489     -0.000136
     -8.51194     -2.89580     15.46566        -0.003799     -0.001987      0.001327
     -4.83008     -2.81609     15.52566         0.002239     -0.000095     -0.001733
    -10.68909     -5.09967     18.19918         0.001737      0.006711      0.000787
    -10.75762     -8.81252     18.16818        -0.001664     -0.000427      0.003466
     -3.53966     -6.95281      6.52931         0.005052     -0.002495      0.000968
     -7.21806     -6.93135      6.46786        -0.000860      0.000347     -0.000351
     -1.25361     -4.76105      3.84907        -0.000020     -0.002779     -0.002341
     -1.39216     -1.00050      3.83060        -0.004354      0.005394     -0.000933
     -8.54532     -6.94160     20.75341         0.002179     -0.000315     -0.001252
     -4.83707     -6.89935     20.75234         0.001666      0.000157     -0.000278
     -7.43200     -7.08359      1.12106         0.000385      0.000058      0.000195
     -7.34353     -2.70518      1.12723         0.000726      0.000242      0.000775
     -9.39558     -7.71298      8.92830        -0.000374     -0.000106      0.000699
     -5.35437     -2.01178      8.92860        -0.000256     -0.000458      0.000790
     -8.08975     -1.11572     11.98848         0.000153      0.000031      0.000039
     -4.05263     -8.60511     12.00648         0.000040     -0.000266     -0.000175
     -4.47624     -6.85739     15.48728        -0.005044      0.000480     -0.001295
     -8.86915     -6.94643     15.51398         0.003361     -0.001484     -0.000935
     -6.71882     -9.09100     18.18528        -0.000661      0.001700      0.003031
     -6.65928     -4.66537     18.20377         0.001130     -0.003953      0.000611
     -7.57337     -2.77463      6.50714         0.004723      0.001635      0.001650
     -3.17480     -2.90719      6.48105        -0.004966     -0.001418      0.002209
     -5.34810     -0.65214      3.81828        -0.002388     -0.003709     -0.001430
     -5.36494     -5.02739      3.83952         0.000035      0.001531     -0.000813
     -4.50139     -2.89170     20.75537        -0.000745     -0.000716      0.000520
     -8.86714     -2.82602     20.73993        -0.001003     -0.000218     -0.000514
     -3.37838     -3.03437      1.14703        -0.000843      0.000179     -0.000498
     -3.31826     -6.79229      1.13283         0.000270      0.000747     -0.000973
     -9.80039     -6.45507     12.06845         0.000190      0.000031     -0.000422
     -2.24176     -2.38802      9.92986        -0.000154      0.000032      0.000756
     -5.76406     -3.26571     12.07610         0.000577      0.000018     -0.000593
     -6.27870     -7.33821      9.92392         0.000147      0.000023      0.000737
 -----------------------------------------------------------------------------------
    total drift:                               -0.018367     -0.018400     -0.057067
```

The levels, in eV, are:

```
on the mesh  k = 0.0000 0.0000 0.0000  highest filled -0.5154  lowest empty 2.0424
at an edge   k = 0.0000 0.0000 0.0000  highest filled -0.5155  lowest empty 2.0425
```

The gap is 2.0424 − (-0.5154) = 2.5578 eV.

At a misfit of +2.0% the points were:

```
point 1
DAV:  12    -0.657204169071E+03    0.81913E-06   -0.21479E-06  1320   0.732E-03
   1 F= -.65720417E+03 E0= -.65720417E+03  d E =-.923312E-27
  in kB      -3.46862    -3.64694     0.46774     0.08645     0.02715    -0.04596
  largest force 25.9 meV/Å
point 2
DAV:  10    -0.657214587621E+03   -0.18247E-05   -0.57004E-06  1536   0.940E-03
   1 F= -.65721459E+03 E0= -.65721459E+03  d E =-.231004E-21
  in kB      -4.08060    -4.20820    -0.45234     0.03729     0.07044    -0.08460
  largest force 28.8 meV/Å
point 3
DAV:   8    -0.657215458564E+03    0.18311E-05   -0.78816E-06  1736   0.790E-03
   1 F= -.65721546E+03 E0= -.65721546E+03  d E =-.270889E-18
  in kB      -4.05561    -4.17252    -0.53454     0.03224     0.06032    -0.09609
  largest force 17.3 meV/Å
point 4
DAV:   7    -0.657215789743E+03   -0.18928E-06   -0.25595E-06  1264   0.103E-02
   1 F= -.65721579E+03 E0= -.65721579E+03  d E =-.427029E-17
  in kB      -3.91095    -4.02226    -0.29613     0.03080     0.03853    -0.10329
  largest force 12.3 meV/Å
point 5
DAV:   7    -0.657215839444E+03    0.33781E-06   -0.14056E-06  1128   0.781E-03
   1 F= -.65721584E+03 E0= -.65721584E+03  d E =-.998994E-17
  in kB      -3.96544    -4.07879    -0.34492     0.02956     0.04057    -0.09450
  largest force 5.2 meV/Å
```

The last point's cell, positions and forces are:

```
  volume of cell :     1531.55
      direct lattice vectors                 reciprocal lattice vectors
    -8.403759354 -0.000109922  0.011869120    -0.119022275 -0.000026930 -0.019762039
     0.000515034 -8.471178814  0.008442042    -0.000014778 -0.118058843 -0.011556637
    -3.572752673 -2.106192808 21.520748758     0.000065649  0.000046326  0.046482217

 POSITION                                       TOTAL-FORCE (eV/Angst)
 -----------------------------------------------------------------------------------
     -2.89799     -7.19727     16.33635        -0.002508     -0.002051     -0.002270
     -1.33326     -2.98964      4.97155        -0.003443      0.002531     -0.002945
    -11.25114     -2.94685     21.38451         0.000206      0.001041      0.002502
     -7.10235     -2.96565     16.33711         0.000941      0.003725      0.001652
     -5.53541     -7.23311      4.98296         0.002468     -0.000292      0.000287
     -7.05021     -7.21223     21.38743         0.001514      0.002046      0.000506
     -2.88933     -3.85523     12.64361         0.000480      0.000006      0.000801
     -8.43872     -4.72392      9.63644        -0.000008     -0.000046     -0.000378
     -4.23857     -5.39275      9.63803         0.000261     -0.000246      0.000068
     -7.09269     -6.25118     12.65554         0.000586     -0.000522      0.000852
     -8.92751     -3.07899     14.98138         0.000789     -0.000886      0.000140
     -5.20548     -2.93667     15.02089         0.001282      0.000237      0.000187
    -11.19553     -5.35299     17.69520        -0.000484     -0.001325      0.000018
     -2.93199     -9.08708     17.62026        -0.002300     -0.001877     -0.000899
     -3.71382     -7.28400      6.34631        -0.001189     -0.000064      0.001072
     -7.44141     -7.26124      6.28547        -0.000837      0.000154     -0.000882
     -1.22426     -4.89250      3.70580         0.001144      0.001298      0.000521
     -1.51848     -1.11176      3.67598        -0.001522      0.000794      0.000509
     -8.92299     -7.25738     20.08008        -0.000008      0.001362     -0.000719
     -5.19078     -7.13601     20.06273        -0.000299      0.000159     -0.000424
     -7.76592     -7.40996      1.13713         0.000498      0.000810     -0.000340
     -7.59223     -2.73565      1.13995         0.000918      0.000417      0.001152
     -9.75447     -8.09626      8.66725        -0.000403      0.000100     -0.000486
     -5.54577     -2.01934      8.64486         0.000043     -0.000273     -0.000100
     -8.40496     -1.15652     11.66789         0.000200     -0.000077      0.000058
     -4.20262     -8.95636     11.66737         0.000023     -0.000270      0.000172
     -4.72359     -7.06346     14.98306        -0.001216      0.000202     -0.000957
     -9.40686     -7.23334     15.02904        -0.001098     -0.002144     -0.000989
     -7.12286     -9.54583     17.62965         0.000216      0.000821      0.000992
     -7.01160     -4.81079     17.68314         0.000914      0.000144      0.001083
     -7.91238     -2.81091      6.33133        -0.000778      0.000073      0.000609
     -3.22476     -3.09667      6.29070         0.002490     -0.002250      0.000204
     -5.53821     -0.64235      3.67152        -0.000531     -0.000470     -0.000111
     -5.58508     -5.31910      3.73066        -0.000419      0.000152     -0.000888
     -4.71589     -3.02437     20.06052         0.000627     -0.001321      0.000358
     -9.38746     -2.88513     20.06572         0.000261     -0.000847     -0.000790
     -3.54890     -3.22117      1.15790         0.000683     -0.000249     -0.000070
     -3.39303     -7.01283      1.12407        -0.000377     -0.000248     -0.000933
    -10.27924     -6.70560     11.63207         0.000106     -0.000097     -0.000060
     -2.36238     -2.47410      9.67435         0.000123     -0.000325      0.000188
     -6.07925     -3.40526     11.61658         0.000454     -0.000092      0.000605
     -6.56308     -7.64409      9.68880         0.000193     -0.000098     -0.000295
 -----------------------------------------------------------------------------------
    total drift:                                0.025919     -0.027524      0.084525
```

The levels, in eV, are:

```
on the mesh  k = 0.5000 0.5000 0.0000  highest filled -0.8351  lowest empty 2.0017
on the mesh  k = 0.0000 0.0000 0.0000  highest filled -0.8433  lowest empty 1.7803
at an edge   k = 0.0000 0.0000 0.0000  highest filled -0.8431  lowest empty 1.7802
```

The gap is 1.7802 − (-0.8351) = 2.6153 eV.

The stress that the unstrained cell keeps does work on any strain, which would favour one sign. So the strain energy is the energy less V₀ σ₀:ε, where ε is the whole strain of the relaxed cell. Together, the points are:

| misfit (%) | energy (meV/atom) | strain energy (meV/atom) | from the elastic tensor (meV/atom) | mean tension in the plane (GPa) | strain along the normal (%) | space group | gap (eV) |
| --- | --- | --- | --- | --- | --- | --- | --- |
| -2.0 | 2.00 | 2.03 | 1.87 | -0.475 | 1.75 | P1 | 2.558 |
| 0.0 | 0.00 | 0.00 | 0.00 | 0.000 | 0.00 | P1 | 2.628 |
| 2.0 | 1.71 | 1.68 | 1.87 | 0.361 | -1.64 | P1 | 2.615 |

The elastic tensor gives this plane a biaxial modulus M of 21.1 GPa, an energy of M e² per volume, and a strain along the normal of -0.86 e. The strain energies depart from that as the response stops being linear.

A strain can split a band edge or change which band it is, so the gap's slope is given for each side, from the unstrained point and the nearest other. For each 1% by which the misfit rises it is +35 meV when squeezed and -6 meV when stretched.

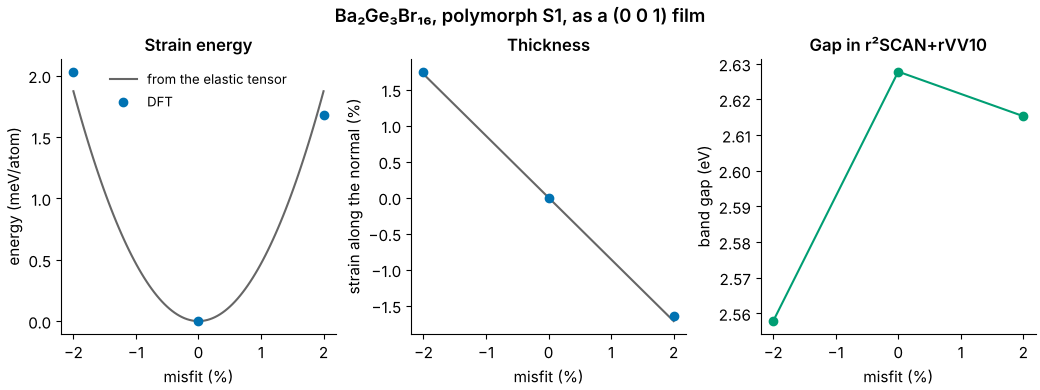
The strain energy of polymorph S1 when its (0 0 1) plane is stretched or squeezed equally in all directions (left), and its strain along the normal (middle) and its gap in DFT (right). The grey lines are what the elastic tensor predicts.

### How far to trust it

The error bars are those of the fits, and leave out the functional's error and the effect of temperature. These runs follow this polymorph alone, in its own cell and symmetry, so they would miss most transitions. These gaps are those of r²SCAN+rVV10, which are usually too small, so their changes mean more than their sizes.
